# Thermoelectric transport: Sr3Sn2Mo7O28, polymorph S37

The bands are VASP's, in r²SCAN, with a Hubbard U where the polymorph has one.

The nominal charges in Sr3Sn2Mo7O28 are Sr +2, Sn +4, Mo +6 and O -2.

## Thermoelectric transport in Sr3Sn2Mo7O28 (S37)

The values are those of state S37, which stands for the polymorph. The bands, and any rates of scattering, are those of the calculation of the carriers.

### From the bands alone

The Seebeck coefficient S is the mean entropy that a carrier takes with it, over its charge. It depends on how the time between collisions changes with energy, and not on its size, so with few carriers, all of one kind, the bands nearly settle it. Rigid bands are filled to each doping. Two simple models show how much it hangs on the scattering: one time for all carriers, and a rate in proportion to the density of states, as sound waves give. σ/τ is the conductivity for each second of that one time. A mean S is tr(σS)/tr σ, in which each direction counts by its conductivity, so off-diagonal terms can put it outside the three entries shown. The second model's rate can turn the sign of S, which is that model's doing and no prediction. Where heat excites about as many carriers as the doping gives, electrons and holes cancel in S, which then hangs on the gap and on the ratio of their times.

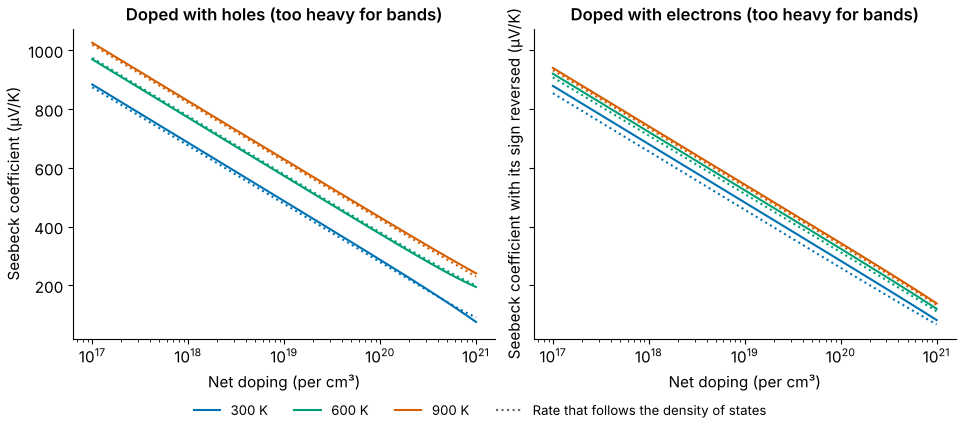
The Seebeck coefficient of Sr3Sn2Mo7O28 (S37) from its bands alone, for grains side by side. Solid lines give every carrier the same time between collisions, and dotted ones a rate of scattering in proportion to the density of states. Where the carriers are too heavy for bands, the values are only formal.

With holes, which are too heavy for band transport, so that these are formal values, BoltzTraP2's sums give the following, with S in μV/K:

| T (K) | Net doping per cm³ | Fermi level into the band (eV) | S xx | S yy | S zz | Mean S | Mean S in the second model | σ/τ (S/(m s)) |
| --- | --- | --- | --- | --- | --- | --- | --- | --- |
| 300 | 10¹⁷ | −0.233 | +894 | +882 | +885 | +884 | +875 | 8.43×10¹³ |
| 300 | 3×10¹⁷ | −0.205 | +799 | +788 | +790 | +789 | +780 | 2.53×10¹⁴ |
| 300 | 10¹⁸ | −0.174 | +695 | +684 | +686 | +686 | +676 | 8.42×10¹⁴ |
| 300 | 3×10¹⁸ | −0.146 | +601 | +589 | +591 | +591 | +581 | 2.53×10¹⁵ |
| 300 | 10¹⁹ | −0.114 | +497 | +485 | +488 | +487 | +478 | 8.39×10¹⁵ |
| 300 | 3×10¹⁹ | −0.086 | +402 | +390 | +393 | +392 | +383 | 2.50×10¹⁶ |
| 300 | 10²⁰ | −0.054 | +299 | +285 | +289 | +287 | +280 | 8.10×10¹⁶ |
| 300 | 3×10²⁰ | −0.023 | +205 | +186 | +192 | +190 | +186 | 2.24×10¹⁷ |
| 300 | 10²¹ | +0.019 | +115 | +64 | +77 | +76 | +91 | 5.45×10¹⁷ |
| 600 | 10¹⁷ | −0.502 | +1057 | +922 | +951 | +970 | +975 | 5.24×10¹³ |
| 600 | 3×10¹⁷ | −0.445 | +963 | +827 | +856 | +875 | +880 | 1.57×10¹⁴ |
| 600 | 10¹⁸ | −0.383 | +859 | +723 | +752 | +771 | +776 | 5.24×10¹⁴ |
| 600 | 3×10¹⁸ | −0.326 | +764 | +629 | +658 | +676 | +682 | 1.57×10¹⁵ |
| 600 | 10¹⁹ | −0.264 | +661 | +525 | +554 | +573 | +578 | 5.23×10¹⁵ |
| 600 | 3×10¹⁹ | −0.207 | +566 | +430 | +460 | +478 | +484 | 1.56×10¹⁶ |
| 600 | 10²⁰ | −0.143 | +464 | +326 | +356 | +376 | +381 | 5.15×10¹⁶ |
| 600 | 3×10²⁰ | −0.083 | +375 | +230 | +263 | +284 | +290 | 1.49×10¹⁷ |
| 600 | 10²¹ | −0.008 | +286 | +125 | +169 | +195 | +200 | 4.46×10¹⁷ |
| 900 | 10¹⁷ | −0.784 | +1083 | +964 | +1053 | +1026 | +1019 | 4.67×10¹³ |
| 900 | 3×10¹⁷ | −0.699 | +988 | +870 | +959 | +932 | +925 | 1.40×10¹⁴ |
| 900 | 10¹⁸ | −0.606 | +884 | +766 | +855 | +828 | +821 | 4.67×10¹⁴ |
| 900 | 3×10¹⁸ | −0.520 | +790 | +671 | +760 | +733 | +726 | 1.40×10¹⁵ |
| 900 | 10¹⁹ | −0.427 | +686 | +568 | +657 | +629 | +622 | 4.67×10¹⁵ |
| 900 | 3×10¹⁹ | −0.341 | +591 | +473 | +562 | +535 | +528 | 1.40×10¹⁶ |
| 900 | 10²⁰ | −0.247 | +487 | +369 | +460 | +432 | +425 | 4.64×10¹⁶ |
| 900 | 3×10²⁰ | −0.158 | +393 | +275 | +370 | +339 | +331 | 1.38×10¹⁷ |
| 900 | 10²¹ | −0.053 | +287 | +175 | +282 | +241 | +230 | 4.46×10¹⁷ |

With four different tenths of the k-points left out of the fit, the mean S at 300 K and 10¹⁹ holes per cm³ is +487.1, +486.7, +486.7 and +487.0.

With electrons, which are too heavy for band transport, so that these are formal values, BoltzTraP2's sums give the following, with S in μV/K:

| T (K) | Net doping per cm³ | Fermi level into the band (eV) | S xx | S yy | S zz | Mean S | Mean S in the second model | σ/τ (S/(m s)) |
| --- | --- | --- | --- | --- | --- | --- | --- | --- |
| 300 | 10¹⁷ | −0.219 | −878 | −882 | −914 | −879 | −854 | 2.77×10¹⁴ |
| 300 | 3×10¹⁷ | −0.191 | −783 | −787 | −820 | −785 | −760 | 8.30×10¹⁴ |
| 300 | 10¹⁸ | −0.159 | −679 | −684 | −716 | −681 | −656 | 2.76×10¹⁵ |
| 300 | 3×10¹⁸ | −0.131 | −585 | −589 | −621 | −586 | −561 | 8.29×10¹⁵ |
| 300 | 10¹⁹ | −0.100 | −481 | −485 | −518 | −482 | −458 | 2.76×10¹⁶ |
| 300 | 3×10¹⁹ | −0.071 | −386 | −390 | −423 | −388 | −363 | 8.22×10¹⁶ |
| 300 | 10²⁰ | −0.038 | −282 | −285 | −321 | −284 | −260 | 2.68×10¹⁷ |
| 300 | 3×10²⁰ | −0.006 | −185 | −187 | −229 | −188 | −167 | 7.55×10¹⁷ |
| 300 | 10²¹ | +0.040 | −75 | −73 | −128 | −82 | −67 | 1.98×10¹⁸ |
| 600 | 10¹⁷ | −0.484 | −914 | −917 | −953 | −921 | −908 | 1.65×10¹⁴ |
| 600 | 3×10¹⁷ | −0.427 | −819 | −822 | −859 | −826 | −814 | 4.94×10¹⁴ |
| 600 | 10¹⁸ | −0.365 | −715 | −718 | −755 | −722 | −710 | 1.64×10¹⁵ |
| 600 | 3×10¹⁸ | −0.308 | −621 | −624 | −660 | −628 | −615 | 4.93×10¹⁵ |
| 600 | 10¹⁹ | −0.246 | −517 | −520 | −556 | −524 | −512 | 1.64×10¹⁶ |
| 600 | 3×10¹⁹ | −0.188 | −422 | −425 | −462 | −429 | −417 | 4.90×10¹⁶ |
| 600 | 10²⁰ | −0.125 | −318 | −320 | −357 | −325 | −313 | 1.61×10¹⁷ |
| 600 | 3×10²⁰ | −0.064 | −221 | −224 | −261 | −229 | −218 | 4.58×10¹⁷ |
| 600 | 10²¹ | +0.011 | −110 | −113 | −152 | −120 | −112 | 1.28×10¹⁸ |
| 900 | 10¹⁷ | −0.761 | −934 | −935 | −963 | −940 | −933 | 1.14×10¹⁴ |
| 900 | 3×10¹⁷ | −0.676 | −839 | −841 | −868 | −846 | −838 | 3.42×10¹⁴ |
| 900 | 10¹⁸ | −0.582 | −735 | −737 | −764 | −742 | −735 | 1.14×10¹⁵ |
| 900 | 3×10¹⁸ | −0.497 | −641 | −642 | −670 | −647 | −640 | 3.42×10¹⁵ |
| 900 | 10¹⁹ | −0.404 | −537 | −538 | −566 | −543 | −536 | 1.14×10¹⁶ |
| 900 | 3×10¹⁹ | −0.318 | −442 | −443 | −471 | −449 | −441 | 3.40×10¹⁶ |
| 900 | 10²⁰ | −0.223 | −338 | −339 | −366 | −344 | −337 | 1.12×10¹⁷ |
| 900 | 3×10²⁰ | −0.134 | −241 | −243 | −270 | −248 | −241 | 3.21×10¹⁷ |
| 900 | 10²¹ | −0.027 | −132 | −132 | −159 | −139 | −134 | 9.24×10¹⁷ |

With four different tenths of the k-points left out of the fit, the mean S at 300 K and 10¹⁹ electrons per cm³ is −482.0, −482.1, −482.1 and −481.7.

### Limits

The error bar on a Seebeck coefficient from the bands alone is its largest change when a tenth of the k-points is left out of the fit. That covers the sampling alone, and not the functional or the model. Spin–orbit coupling is left out of S37, though heavy elements make up much of a band edge in the run that relaxed the cell, so that side's mass is uncertain. No power factor is given for holes. The holes' conductivity mass is over 3 electron masses, so they would go only about an atomic spacing between collisions, and band transport doesn't describe them. No power factor is given for electrons. The electrons' conductivity mass is over 3 electron masses, so they would go only about an atomic spacing between collisions, and band transport doesn't describe them. The holes are so heavy that they may hop, and the Seebeck coefficient of a band then doesn't apply. The electrons are so heavy that they may hop, and the Seebeck coefficient of a band then doesn't apply. The bands are taken as rigid, and as they are at 0 K. Whether the crystal can be doped so far, or survives these temperatures, isn't decided here.
